# Thermoelectric transport: CaTi2V4O15, polymorph S12

The bands are VASP's, in r²SCAN, with a Hubbard U where the polymorph has one.

The nominal charges in CaTi2V4O15 are Ca +2, Ti +4, V +5 and O -2.

## Thermoelectric transport in CaTi2V4O15 (S12)

The values are those of state S12, which stands for the polymorph. The bands, and any rates of scattering, are those of the calculation of the carriers.

### From the bands alone

The Seebeck coefficient S is the mean entropy that a carrier takes with it, over its charge. It depends on how the time between collisions changes with energy, and not on its size, so with few carriers, all of one kind, the bands nearly settle it. Rigid bands are filled to each doping. Two simple models show how much it hangs on the scattering: one time for all carriers, and a rate in proportion to the density of states, as sound waves give. σ/τ is the conductivity for each second of that one time. A mean S is tr(σS)/tr σ, in which each direction counts by its conductivity, so off-diagonal terms can put it outside the three entries shown. The second model's rate can turn the sign of S, which is that model's doing and no prediction. Where heat excites about as many carriers as the doping gives, electrons and holes cancel in S, which then hangs on the gap and on the ratio of their times.

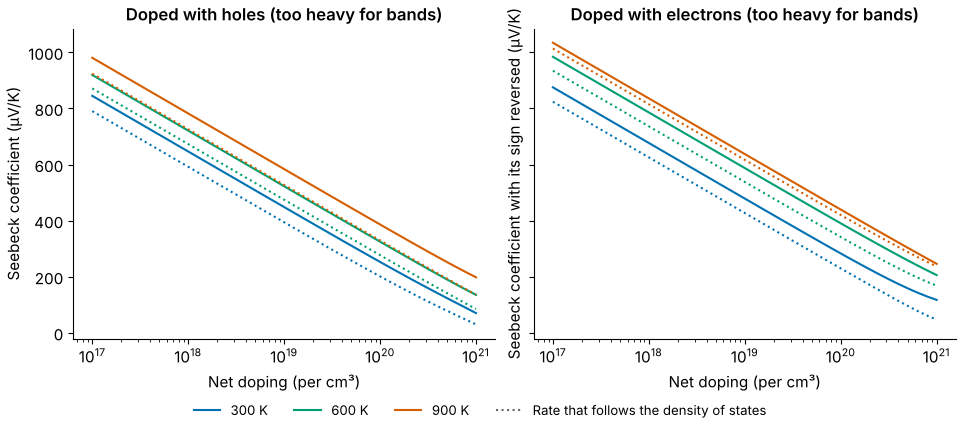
The Seebeck coefficient of CaTi2V4O15 (S12) from its bands alone, for grains side by side. Solid lines give every carrier the same time between collisions, and dotted ones a rate of scattering in proportion to the density of states. Where the carriers are too heavy for bands, the values are only formal.

With holes, which are too heavy for band transport, so that these are formal values, BoltzTraP2's sums give the following, with S in μV/K:

| T (K) | Net doping per cm³ | Fermi level into the band (eV) | S xx | S yy | S zz | Mean S | Mean S in the second model | σ/τ (S/(m s)) |
| --- | --- | --- | --- | --- | --- | --- | --- | --- |
| 300 | 10¹⁷ | −0.194 | +847 | +857 | +808 | +845 | +791 | 7.23×10¹⁴ |
| 300 | 3×10¹⁷ | −0.166 | +753 | +762 | +713 | +750 | +696 | 2.17×10¹⁵ |
| 300 | 10¹⁸ | −0.135 | +649 | +658 | +609 | +647 | +592 | 7.23×10¹⁵ |
| 300 | 3×10¹⁸ | −0.106 | +554 | +564 | +514 | +552 | +498 | 2.17×10¹⁶ |
| 300 | 10¹⁹ | −0.075 | +451 | +460 | +411 | +449 | +394 | 7.21×10¹⁶ |
| 300 | 3×10¹⁹ | −0.045 | +357 | +366 | +316 | +355 | +301 | 2.15×10¹⁷ |
| 300 | 10²⁰ | −0.011 | +254 | +265 | +213 | +253 | +201 | 7.03×10¹⁷ |
| 300 | 3×10²⁰ | +0.026 | +163 | +176 | +121 | +164 | +116 | 1.98×10¹⁸ |
| 300 | 10²¹ | +0.080 | +60 | +83 | +25 | +71 | +30 | 5.15×10¹⁸ |
| 600 | 10¹⁷ | −0.454 | +913 | +930 | +887 | +919 | +871 | 4.32×10¹⁴ |
| 600 | 3×10¹⁷ | −0.397 | +818 | +835 | +792 | +825 | +777 | 1.30×10¹⁵ |
| 600 | 10¹⁸ | −0.335 | +714 | +731 | +688 | +721 | +673 | 4.32×10¹⁵ |
| 600 | 3×10¹⁸ | −0.278 | +619 | +637 | +594 | +626 | +578 | 1.29×10¹⁶ |
| 600 | 10¹⁹ | −0.216 | +516 | +533 | +490 | +523 | +475 | 4.31×10¹⁶ |
| 600 | 3×10¹⁹ | −0.158 | +421 | +438 | +396 | +428 | +380 | 1.28×10¹⁷ |
| 600 | 10²⁰ | −0.095 | +318 | +335 | +293 | +325 | +277 | 4.19×10¹⁷ |
| 600 | 3×10²⁰ | −0.033 | +224 | +242 | +201 | +232 | +184 | 1.19×10¹⁸ |
| 600 | 10²¹ | +0.042 | +124 | +144 | +110 | +135 | +85 | 3.24×10¹⁸ |
| 900 | 10¹⁷ | −0.740 | +970 | +989 | +959 | +981 | +924 | 2.84×10¹⁴ |
| 900 | 3×10¹⁷ | −0.655 | +875 | +894 | +864 | +886 | +830 | 8.52×10¹⁴ |
| 900 | 10¹⁸ | −0.561 | +771 | +790 | +760 | +782 | +726 | 2.84×10¹⁵ |
| 900 | 3×10¹⁸ | −0.476 | +677 | +696 | +666 | +688 | +631 | 8.52×10¹⁵ |
| 900 | 10¹⁹ | −0.383 | +573 | +592 | +562 | +584 | +528 | 2.84×10¹⁶ |
| 900 | 3×10¹⁹ | −0.297 | +479 | +498 | +468 | +489 | +433 | 8.48×10¹⁶ |
| 900 | 10²⁰ | −0.203 | +376 | +394 | +365 | +386 | +330 | 2.79×10¹⁷ |
| 900 | 3×10²⁰ | −0.115 | +283 | +302 | +274 | +294 | +236 | 8.06×10¹⁷ |
| 900 | 10²¹ | −0.011 | +186 | +205 | +183 | +198 | +136 | 2.38×10¹⁸ |

With four different tenths of the k-points left out of the fit, the mean S at 300 K and 10¹⁹ holes per cm³ is +448.4, +448.4, +448.5 and +448.3.

With electrons, which are too heavy for band transport, so that these are formal values, BoltzTraP2's sums give the following, with S in μV/K:

| T (K) | Net doping per cm³ | Fermi level into the band (eV) | S xx | S yy | S zz | Mean S | Mean S in the second model | σ/τ (S/(m s)) |
| --- | --- | --- | --- | --- | --- | --- | --- | --- |
| 300 | 10¹⁷ | −0.210 | −838 | −928 | −858 | −875 | −824 | 7.13×10¹⁴ |
| 300 | 3×10¹⁷ | −0.182 | −743 | −834 | −763 | −781 | −729 | 2.14×10¹⁵ |
| 300 | 10¹⁸ | −0.151 | −639 | −730 | −660 | −677 | −626 | 7.13×10¹⁵ |
| 300 | 3×10¹⁸ | −0.122 | −545 | −635 | −565 | −582 | −531 | 2.14×10¹⁶ |
| 300 | 10¹⁹ | −0.091 | −441 | −532 | −462 | −479 | −427 | 7.11×10¹⁶ |
| 300 | 3×10¹⁹ | −0.062 | −346 | −437 | −369 | −385 | −333 | 2.12×10¹⁷ |
| 300 | 10²⁰ | −0.029 | −242 | −335 | −270 | −283 | −230 | 6.86×10¹⁷ |
| 300 | 3×10²⁰ | +0.004 | −149 | −244 | −191 | −195 | −137 | 1.91×10¹⁸ |
| 300 | 10²¹ | +0.050 | −58 | −154 | −139 | −118 | −47 | 5.02×10¹⁸ |
| 600 | 10¹⁷ | −0.482 | −946 | −1010 | −978 | −984 | −935 | 4.54×10¹⁴ |
| 600 | 3×10¹⁷ | −0.425 | −851 | −915 | −883 | −890 | −840 | 1.36×10¹⁵ |
| 600 | 10¹⁸ | −0.363 | −747 | −811 | −779 | −786 | −736 | 4.54×10¹⁵ |
| 600 | 3×10¹⁸ | −0.306 | −653 | −717 | −685 | −691 | −642 | 1.36×10¹⁶ |
| 600 | 10¹⁹ | −0.244 | −549 | −613 | −581 | −588 | −538 | 4.53×10¹⁶ |
| 600 | 3×10¹⁹ | −0.187 | −455 | −518 | −487 | −493 | −444 | 1.35×10¹⁷ |
| 600 | 10²⁰ | −0.123 | −353 | −415 | −384 | −391 | −342 | 4.47×10¹⁷ |
| 600 | 3×10²⁰ | −0.064 | −263 | −321 | −293 | −299 | −252 | 1.30×10¹⁸ |
| 600 | 10²¹ | +0.008 | −177 | −221 | −198 | −206 | −168 | 3.98×10¹⁸ |
| 900 | 10¹⁷ | −0.772 | −1017 | −1044 | −1012 | −1034 | −1014 | 3.74×10¹⁴ |
| 900 | 3×10¹⁷ | −0.687 | −923 | −949 | −918 | −940 | −919 | 1.12×10¹⁵ |
| 900 | 10¹⁸ | −0.593 | −819 | −846 | −814 | −836 | −815 | 3.74×10¹⁵ |
| 900 | 3×10¹⁸ | −0.508 | −724 | −751 | −719 | −741 | −721 | 1.12×10¹⁶ |
| 900 | 10¹⁹ | −0.415 | −621 | −647 | −616 | −638 | −617 | 3.73×10¹⁶ |
| 900 | 3×10¹⁹ | −0.329 | −526 | −553 | −521 | −543 | −523 | 1.12×10¹⁷ |
| 900 | 10²⁰ | −0.235 | −423 | −449 | −417 | −440 | −420 | 3.71×10¹⁷ |
| 900 | 3×10²⁰ | −0.148 | −332 | −354 | −323 | −346 | −329 | 1.10×10¹⁸ |
| 900 | 10²¹ | −0.046 | −237 | −251 | −220 | −246 | −237 | 3.52×10¹⁸ |

With four different tenths of the k-points left out of the fit, the mean S at 300 K and 10¹⁹ electrons per cm³ is −478.9, −479.7, −478.2 and −478.6.

### Limits

The error bar on a Seebeck coefficient from the bands alone is its largest change when a tenth of the k-points is left out of the fit. That covers the sampling alone, and not the functional or the model. No power factor is given for holes. The holes' conductivity mass is over 3 electron masses, so they would go only about an atomic spacing between collisions, and band transport doesn't describe them. No power factor is given for electrons. The electrons' conductivity mass is over 3 electron masses, so they would go only about an atomic spacing between collisions, and band transport doesn't describe them. The holes are so heavy that they may hop, and the Seebeck coefficient of a band then doesn't apply. The electrons are so heavy that they may hop, and the Seebeck coefficient of a band then doesn't apply. The bands are taken as rigid, and as they are at 0 K. Whether the crystal can be doped so far, or survives these temperatures, isn't decided here.
